# Thermal conductivity of the lattice: MoXeO3, polymorph S227

The DFT runs are in VASP (r²SCAN+rVV10).

The nominal charges in MoXeO3 are Mo +4, Xe +2 and O -2.

The phonons here are calculated in the learned interatomic potential that was used for the structure search.

Phonons carry heat in two ways. Each mode travels as a particle until it is scattered, which gives κ = Σ c·v·v·τ/V from its heat capacity c, group velocity v and lifetime τ. Where branches lie closer together than their widths, heat also passes between them like a wave. That second part, the coherence, comes from the terms of the Green–Kubo formula that join two different branches at one wave vector, each weighted by a Lorentzian of their difference in frequency with the sum of their widths. It is negligible in simple crystals, but its share grows with temperature, and it can dominate in large or soft cells. Both need the modes' widths, and so the cubic part of the energy.

## Polymorph S227

The structure (40 atoms in the primitive cell) is at rest in the potential, and its harmonic constants come from a supercell of 1840 atoms.

### How anharmonic it is

Six supercells were drawn at each temperature from the harmonic phonons' own distribution of displacements, with zero-point motion and without modes under 0.3 THz. The measure is the rms of the force that the harmonic constants miss, over the rms of the whole force. The test's supercell is smaller than the phonons', and has harmonic constants of its own. Perturbation theory is taken here to be rough where that passes 0.4.

| T (K) | All atoms | O | Mo | Xe |
| --- | --- | --- | --- | --- |
| 100 | 0.178 | 0.173 | 0.184 | 0.317 |
| 300 | 0.289 | 0.289 | 0.284 | 0.541 |
| 600 | 0.461 | 0.480 | 0.414 | 0.727 |

### Third-order force constants

Each atom of the primitive cell was moved by ±0.03 Å along each axis, together with each atom within 5.81 Å of it, in a supercell of 160 atoms. That took 63,792 supercells. From the force F on a third atom, Φ = −[F(+,+) − F(+,−) − F(−,+) + F(−,−)]/(4h²), where h is the step. The constants were kept for the 43,084 ordered sets of three atoms, the first in the primitive cell, that all lie within that range of one another. They should not depend on the order of the three, and averaging over the orders changed them by 0.21%. They should also sum to zero over any one atom, since moving the whole crystal costs nothing. The cut-off breaks that rule slightly, and restoring it changed them by 0.91%.

### Widths

A mode decays into two others, or merges with one, at a rate given by the golden rule, and its width is that rate over 2π. The sum runs over a mesh of 126 wave vectors, of which 40 are distinct, with tetrahedra for the conservation of energy. Natural isotopes add a width that doesn't depend on temperature. Widths here are full widths in THz, and a lifetime is τ = 1/(2π × width). These are the optical modes at Γ. The rule fails for a mode that is wider than its frequency, and overstates the isotopes' width in a flat branch. No separate long-range electric term is added to the phonons, so the splitting of longitudinal from transverse optical modes is missing at Γ and rough near it.

| Mode | THz | Width at 100 K | 300 K | 600 K | From isotopes | Lifetime at 300 K (ps) |
| --- | --- | --- | --- | --- | --- | --- |
| 4 | 0.42 | 0.0238 | 0.0723 | 0.1447 | 0.0000 | 2.20 |
| 5 | 0.44 | 0.0180 | 0.0549 | 0.1100 | 0.0000 | 2.90 |
| 6 | 0.47 | 0.0582 | 0.1767 | 0.3538 | 0.0001 | 0.900 |
| 7 | 0.50 | 0.0223 | 0.0682 | 0.1365 | 0.0001 | 2.33 |
| 8 | 0.54 | 0.0486 | 0.1482 | 0.2968 | 0.0002 | 1.07 |
| 9 | 0.65 | 0.0154 | 0.0471 | 0.0945 | 0.0001 | 3.37 |
| 10 | 0.75 | 0.0400 | 0.1226 | 0.2458 | 0.0001 | 1.30 |
| 11 | 0.77 | 0.0244 | 0.0751 | 0.1508 | 0.0001 | 2.12 |
| 12 | 0.80 | 0.0386 | 0.1179 | 0.2361 | 0.0003 | 1.35 |
| 13 | 0.84 | 0.0648 | 0.1963 | 0.3929 | 0.0001 | 0.810 |
| 14 | 0.97 | 0.0174 | 0.0530 | 0.1062 | 0.0002 | 2.99 |
| 15 | 1.03 | 0.0485 | 0.1465 | 0.2932 | 0.0003 | 1.08 |
| 16 | 1.12 | 0.0642 | 0.1981 | 0.3980 | 0.0006 | 0.801 |
| 17 | 1.15 | 0.0287 | 0.0868 | 0.1739 | 0.0009 | 1.81 |
| 18 | 1.28 | 0.0360 | 0.1088 | 0.2179 | 0.0010 | 1.45 |
| 19 | 1.30 | 0.0288 | 0.0875 | 0.1752 | 0.0010 | 1.80 |
| 20 | 1.33 | 0.0752 | 0.2249 | 0.4497 | 0.0007 | 0.705 |
| 21 | 1.36 | 0.0468 | 0.1629 | 0.3334 | 0.0001 | 0.976 |
| 22 | 1.37 | 0.0667 | 0.1996 | 0.3992 | 0.0009 | 0.794 |
| 23 | 1.53 | 0.0603 | 0.1815 | 0.3631 | 0.0006 | 0.874 |
| 24 | 1.63 | 0.1107 | 0.3307 | 0.6614 | 0.0011 | 0.480 |
| 25 | 1.70 | 0.0581 | 0.1910 | 0.3872 | 0.0001 | 0.833 |
| 26 | 1.71 | 0.0163 | 0.0538 | 0.1090 | 0.0002 | 2.95 |
| 27 | 1.76 | 0.0666 | 0.2159 | 0.4363 | 0.0001 | 0.737 |
| 28 | 1.82 | 0.0542 | 0.2036 | 0.4208 | 0.0001 | 0.782 |
| 29 | 1.90 | 0.0201 | 0.0599 | 0.1197 | 0.0021 | 2.57 |
| 30 | 1.91 | 0.0271 | 0.0805 | 0.1608 | 0.0020 | 1.93 |
| 31 | 1.96 | 0.0532 | 0.1574 | 0.3144 | 0.0034 | 0.990 |
| 32 | 1.96 | 0.0592 | 0.1753 | 0.3501 | 0.0034 | 0.891 |
| 33 | 2.15 | 0.0386 | 0.1329 | 0.2711 | 0.0002 | 1.20 |
| 34 | 2.24 | 0.0418 | 0.1479 | 0.3028 | 0.0004 | 1.07 |
| 35 | 2.54 | 0.0342 | 0.1098 | 0.2220 | 0.0009 | 1.44 |
| 36 | 2.57 | 0.1005 | 0.3517 | 0.7189 | 0.0002 | 0.452 |
| 37 | 2.64 | 0.0400 | 0.1539 | 0.3195 | 0.0004 | 1.03 |
| 38 | 3.04 | 0.0181 | 0.0663 | 0.1365 | 0.0009 | 2.37 |
| 39 | 3.50 | 0.0460 | 0.1570 | 0.3216 | 0.0005 | 1.01 |
| 40 | 3.59 | 0.2121 | 0.6405 | 1.2860 | 0.0012 | 0.248 |
| 41 | 3.69 | 0.0375 | 0.1398 | 0.2896 | 0.0003 | 1.14 |
| 42 | 3.74 | 0.0236 | 0.0954 | 0.2001 | 0.0007 | 1.66 |
| 43 | 3.86 | 0.0241 | 0.0838 | 0.1738 | 0.0019 | 1.86 |
| 44 | 4.06 | 0.0737 | 0.2654 | 0.5491 | 0.0007 | 0.598 |
| 45 | 4.14 | 0.0665 | 0.2283 | 0.4694 | 0.0016 | 0.692 |
| 46 | 4.65 | 0.0469 | 0.1852 | 0.3910 | 0.0009 | 0.855 |
| 47 | 4.90 | 0.0429 | 0.1473 | 0.3050 | 0.0017 | 1.07 |
| 48 | 5.14 | 0.0922 | 0.3020 | 0.6147 | 0.0015 | 0.524 |
| 49 | 5.25 | 0.0657 | 0.2144 | 0.4365 | 0.0008 | 0.740 |
| 50 | 5.30 | 0.0963 | 0.3096 | 0.6281 | 0.0008 | 0.513 |
| 51 | 5.73 | 0.1091 | 0.3251 | 0.6556 | 0.0017 | 0.487 |
| 52 | 6.05 | 0.0283 | 0.1006 | 0.2098 | 0.0020 | 1.55 |
| 53 | 6.07 | 0.0581 | 0.1841 | 0.3750 | 0.0013 | 0.858 |
| 54 | 6.23 | 0.0371 | 0.1311 | 0.2708 | 0.0024 | 1.19 |
| 55 | 6.54 | 0.0883 | 0.2853 | 0.5805 | 0.0025 | 0.553 |
| 56 | 6.57 | 0.0673 | 0.2080 | 0.4208 | 0.0006 | 0.763 |
| 57 | 6.69 | 0.1279 | 0.3718 | 0.7455 | 0.0003 | 0.428 |
| 58 | 6.86 | 0.0678 | 0.2087 | 0.4220 | 0.0040 | 0.748 |
| 59 | 7.18 | 0.0746 | 0.2197 | 0.4435 | 0.0012 | 0.721 |
| 60 | 7.36 | 0.0365 | 0.1259 | 0.2586 | 0.0018 | 1.25 |
| 61 | 7.50 | 0.0870 | 0.2556 | 0.5138 | 0.0015 | 0.619 |
| 62 | 7.68 | 0.1211 | 0.3518 | 0.7050 | 0.0027 | 0.449 |
| 63 | 7.84 | 0.0727 | 0.2451 | 0.5078 | 0.0011 | 0.646 |
| 64 | 7.92 | 0.0893 | 0.2820 | 0.5760 | 0.0004 | 0.564 |
| 65 | 8.27 | 0.0857 | 0.2594 | 0.5261 | 0.0013 | 0.610 |
| 66 | 8.27 | 0.0812 | 0.2449 | 0.4945 | 0.0008 | 0.648 |
| 67 | 8.40 | 0.1083 | 0.3409 | 0.6937 | 0.0007 | 0.466 |
| 68 | 8.52 | 0.0937 | 0.2825 | 0.5734 | 0.0010 | 0.561 |
| 69 | 8.65 | 0.0764 | 0.2331 | 0.4711 | 0.0008 | 0.680 |
| 70 | 8.81 | 0.0698 | 0.2292 | 0.4771 | 0.0007 | 0.692 |
| 71 | 8.85 | 0.1027 | 0.3065 | 0.6180 | 0.0005 | 0.518 |
| 72 | 8.88 | 0.0635 | 0.1952 | 0.3984 | 0.0007 | 0.812 |
| 73 | 9.39 | 0.0737 | 0.2114 | 0.4255 | 0.0011 | 0.749 |
| 74 | 9.46 | 0.1117 | 0.3364 | 0.6825 | 0.0005 | 0.472 |
| 75 | 9.57 | 0.1062 | 0.3019 | 0.6054 | 0.0011 | 0.525 |
| 76 | 9.60 | 0.0973 | 0.2988 | 0.6046 | 0.0006 | 0.532 |
| 77 | 9.99 | 0.0815 | 0.2513 | 0.5132 | 0.0026 | 0.627 |
| 78 | 10.40 | 0.1440 | 0.4180 | 0.8420 | 0.0014 | 0.379 |
| 79 | 10.46 | 0.0753 | 0.1994 | 0.3959 | 0.0008 | 0.795 |
| 80 | 10.51 | 0.1203 | 0.3219 | 0.6423 | 0.0042 | 0.488 |
| 81 | 10.85 | 0.2593 | 0.7593 | 1.5286 | 0.0005 | 0.209 |
| 82 | 11.07 | 0.0553 | 0.1305 | 0.2542 | 0.0043 | 1.18 |
| 83 | 11.10 | 0.1267 | 0.3195 | 0.6362 | 0.0020 | 0.495 |
| 84 | 11.22 | 0.0783 | 0.2285 | 0.4611 | 0.0030 | 0.688 |
| 85 | 11.32 | 0.0704 | 0.1960 | 0.3945 | 0.0071 | 0.784 |
| 86 | 11.36 | 0.1018 | 0.2811 | 0.5628 | 0.0043 | 0.558 |
| 87 | 11.60 | 0.0938 | 0.2242 | 0.4385 | 0.0023 | 0.703 |
| 88 | 11.68 | 0.0470 | 0.1086 | 0.2112 | 0.0023 | 1.44 |
| 89 | 11.85 | 0.3137 | 0.8016 | 1.6164 | 0.0128 | 0.195 |
| 90 | 11.85 | 0.2423 | 0.6257 | 1.2689 | 0.0130 | 0.249 |
| 91 | 12.17 | 0.1127 | 0.2725 | 0.5410 | 0.0046 | 0.574 |
| 92 | 12.21 | 0.0612 | 0.1486 | 0.2994 | 0.0043 | 1.04 |
| 93 | 12.43 | 0.0993 | 0.2328 | 0.4567 | 0.0060 | 0.666 |
| 94 | 12.44 | 0.1102 | 0.2531 | 0.4963 | 0.0036 | 0.620 |
| 95 | 12.65 | 0.2956 | 0.7220 | 1.4385 | 0.0133 | 0.216 |
| 96 | 12.68 | 0.2019 | 0.4911 | 0.9855 | 0.0147 | 0.315 |
| 97 | 19.67 | 0.2562 | 0.5743 | 1.1432 | 0.0014 | 0.276 |
| 98 | 19.68 | 0.3016 | 0.6387 | 1.2678 | 0.0016 | 0.249 |
| 99 | 20.00 | 0.1523 | 0.3719 | 0.7711 | 0.0080 | 0.419 |
| 100 | 20.01 | 0.1591 | 0.4492 | 0.9557 | 0.0080 | 0.348 |
| 101 | 23.66 | 0.1539 | 0.2909 | 0.5523 | 0.0067 | 0.535 |
| 102 | 24.11 | 0.2443 | 0.4677 | 0.8855 | 0.0033 | 0.338 |
| 103 | 24.32 | 0.0945 | 0.1959 | 0.3801 | 0.0014 | 0.807 |
| 104 | 24.85 | 0.5111 | 0.8377 | 1.4969 | 0.0059 | 0.189 |
| 105 | 25.84 | 0.0692 | 0.1719 | 0.3421 | 0.0078 | 0.886 |
| 106 | 26.30 | 0.0416 | 0.1796 | 0.3978 | 0.0103 | 0.838 |
| 107 | 26.54 | 0.0497 | 0.1302 | 0.2611 | 0.0159 | 1.09 |
| 108 | 26.90 | 0.1147 | 0.2366 | 0.4428 | 0.0166 | 0.629 |
| 109 | 27.10 | 0.0683 | 0.1453 | 0.2756 | 0.0024 | 1.08 |
| 110 | 28.59 | 0.1827 | 0.2972 | 0.5174 | 0.0195 | 0.503 |
| 111 | 28.66 | 0.0783 | 0.1446 | 0.2610 | 0.0865 | 0.689 |
| 112 | 28.69 | 0.1008 | 0.1868 | 0.3372 | 0.0876 | 0.580 |
| 113 | 29.22 | 0.0984 | 0.1883 | 0.3429 | 0.0011 | 0.841 |
| 114 | 29.32 | 0.1984 | 0.3347 | 0.5874 | 0.0059 | 0.467 |
| 115 | 30.38 | 0.0596 | 0.1025 | 0.1802 | 0.0469 | 1.07 |
| 116 | 30.40 | 0.0596 | 0.0926 | 0.1578 | 0.1045 | 0.808 |
| 117 | 30.48 | 0.0676 | 0.1044 | 0.1776 | 0.1381 | 0.656 |
| 118 | 30.48 | 0.0659 | 0.1138 | 0.2001 | 0.1347 | 0.641 |
| 119 | 30.88 | 0.1421 | 0.2173 | 0.3676 | 0.0437 | 0.610 |
| 120 | 31.02 | 0.2290 | 0.3665 | 0.6289 | 0.0064 | 0.427 |

Over the whole mesh at 300 K, with the branches numbered by frequency and the means weighted by heat capacity:

| Branch | Mean THz | Heat capacity (kJ/(m³ K)) | Mean speed (km/s) | Mean width (THz) | Particle conductivity (mW/(m K)) |
| --- | --- | --- | --- | --- | --- |
| 1 | 0.42 | 15.2 | 0.475 | 0.0693 | 13.9 |
| 2 | 0.46 | 15.2 | 0.327 | 0.0801 | 2.6 |
| 3 | 0.54 | 15.5 | 0.386 | 0.0864 | 3.1 |
| 4 | 0.58 | 15.6 | 0.488 | 0.0905 | 2.9 |
| 5 | 0.70 | 15.6 | 0.739 | 0.0780 | 12.8 |
| 6 | 0.73 | 15.6 | 0.730 | 0.0905 | 11.2 |
| 7 | 0.80 | 15.6 | 0.754 | 0.1008 | 9.5 |
| 8 | 0.85 | 15.6 | 0.494 | 0.1182 | 4.2 |
| 9 | 0.92 | 15.6 | 0.528 | 0.1140 | 3.6 |
| 10 | 0.96 | 15.6 | 0.746 | 0.1101 | 8.3 |
| 11 | 1.00 | 15.6 | 0.695 | 0.1170 | 6.7 |
| 12 | 1.04 | 15.5 | 0.650 | 0.1224 | 6.4 |
| 13 | 1.10 | 15.5 | 0.503 | 0.1400 | 2.5 |
| 14 | 1.14 | 15.5 | 0.552 | 0.1317 | 5.1 |
| 15 | 1.19 | 15.5 | 0.514 | 0.1346 | 5.6 |
| 16 | 1.23 | 15.5 | 0.445 | 0.1370 | 2.8 |
| 17 | 1.29 | 15.5 | 0.353 | 0.1440 | 1.4 |
| 18 | 1.33 | 15.5 | 0.409 | 0.1478 | 3.3 |
| 19 | 1.40 | 15.5 | 0.522 | 0.1754 | 2.7 |
| 20 | 1.44 | 15.5 | 0.568 | 0.1754 | 4.7 |
| 21 | 1.53 | 15.5 | 0.521 | 0.1885 | 2.4 |
| 22 | 1.57 | 15.5 | 0.638 | 0.1735 | 4.7 |
| 23 | 1.64 | 15.5 | 0.945 | 0.1803 | 8.1 |
| 24 | 1.69 | 15.5 | 1.029 | 0.1953 | 9.0 |
| 25 | 1.78 | 15.5 | 0.731 | 0.1335 | 6.7 |
| 26 | 1.81 | 15.5 | 0.733 | 0.1271 | 5.2 |
| 27 | 1.95 | 15.5 | 0.745 | 0.1464 | 5.1 |
| 28 | 1.99 | 15.5 | 0.842 | 0.1659 | 5.9 |
| 29 | 2.12 | 15.4 | 1.458 | 0.1177 | 31.7 |
| 30 | 2.23 | 15.4 | 1.284 | 0.1191 | 24.8 |
| 31 | 2.38 | 15.4 | 1.338 | 0.1321 | 16.1 |
| 32 | 2.47 | 15.4 | 1.392 | 0.1325 | 15.1 |
| 33 | 2.66 | 15.3 | 1.365 | 0.1112 | 18.1 |
| 34 | 2.76 | 15.3 | 1.213 | 0.1095 | 15.7 |
| 35 | 2.86 | 15.3 | 1.389 | 0.1139 | 24.5 |
| 36 | 3.02 | 15.3 | 0.962 | 0.1439 | 8.4 |
| 37 | 3.16 | 15.3 | 0.938 | 0.1312 | 7.9 |
| 38 | 3.27 | 15.2 | 0.967 | 0.1330 | 7.2 |
| 39 | 3.49 | 15.2 | 0.722 | 0.1787 | 3.6 |
| 40 | 3.58 | 15.2 | 0.755 | 0.1943 | 4.3 |
| 41 | 3.81 | 15.1 | 0.642 | 0.1719 | 2.7 |
| 42 | 3.89 | 15.1 | 0.756 | 0.1839 | 2.9 |
| 43 | 4.09 | 15.0 | 0.918 | 0.1978 | 4.5 |
| 44 | 4.22 | 15.0 | 0.868 | 0.2095 | 7.7 |
| 45 | 4.44 | 14.9 | 0.911 | 0.1995 | 5.3 |
| 46 | 4.60 | 14.9 | 0.769 | 0.1998 | 3.8 |
| 47 | 4.84 | 14.8 | 0.737 | 0.2001 | 2.7 |
| 48 | 4.96 | 14.8 | 0.439 | 0.2234 | 0.9 |
| 49 | 5.44 | 14.6 | 0.963 | 0.2432 | 3.4 |
| 50 | 5.57 | 14.6 | 0.840 | 0.2379 | 2.7 |
| 51 | 5.77 | 14.5 | 0.797 | 0.2719 | 2.5 |
| 52 | 5.99 | 14.4 | 0.893 | 0.1983 | 3.9 |
| 53 | 6.20 | 14.4 | 0.538 | 0.1846 | 1.6 |
| 54 | 6.26 | 14.3 | 0.512 | 0.1863 | 1.3 |
| 55 | 6.39 | 14.3 | 0.705 | 0.2063 | 2.7 |
| 56 | 6.47 | 14.3 | 0.596 | 0.2149 | 1.6 |
| 57 | 6.65 | 14.2 | 1.046 | 0.2562 | 4.2 |
| 58 | 6.81 | 14.1 | 0.694 | 0.2468 | 2.4 |
| 59 | 7.01 | 14.0 | 0.580 | 0.2358 | 1.4 |
| 60 | 7.13 | 14.0 | 0.709 | 0.2448 | 1.8 |
| 61 | 7.29 | 13.9 | 0.510 | 0.2703 | 1.1 |
| 62 | 7.35 | 13.9 | 0.578 | 0.2920 | 1.4 |
| 63 | 7.57 | 13.8 | 0.806 | 0.2729 | 2.1 |
| 64 | 7.68 | 13.8 | 0.619 | 0.2817 | 1.4 |
| 65 | 7.88 | 13.7 | 0.993 | 0.2558 | 3.9 |
| 66 | 8.00 | 13.6 | 0.964 | 0.2611 | 3.5 |
| 67 | 8.28 | 13.5 | 0.862 | 0.3058 | 2.3 |
| 68 | 8.38 | 13.4 | 1.052 | 0.3089 | 3.4 |
| 69 | 8.79 | 13.2 | 1.010 | 0.2831 | 3.0 |
| 70 | 9.01 | 13.1 | 0.640 | 0.2867 | 1.3 |
| 71 | 9.23 | 13.0 | 0.691 | 0.2967 | 2.0 |
| 72 | 9.33 | 13.0 | 0.643 | 0.2957 | 1.4 |
| 73 | 9.54 | 12.9 | 0.793 | 0.3053 | 2.2 |
| 74 | 9.72 | 12.8 | 0.704 | 0.3027 | 1.4 |
| 75 | 9.90 | 12.7 | 0.750 | 0.2818 | 1.9 |
| 76 | 10.00 | 12.6 | 0.636 | 0.2920 | 1.5 |
| 77 | 10.27 | 12.5 | 0.986 | 0.3025 | 3.4 |
| 78 | 10.44 | 12.4 | 0.663 | 0.3268 | 1.1 |
| 79 | 10.60 | 12.3 | 0.450 | 0.2535 | 0.7 |
| 80 | 10.70 | 12.3 | 0.566 | 0.2866 | 1.3 |
| 81 | 10.98 | 12.1 | 0.589 | 0.2866 | 1.0 |
| 82 | 11.05 | 12.1 | 0.416 | 0.2660 | 0.5 |
| 83 | 11.17 | 12.0 | 0.470 | 0.2138 | 0.8 |
| 84 | 11.27 | 12.0 | 0.459 | 0.1917 | 0.9 |
| 85 | 11.39 | 11.9 | 0.488 | 0.2141 | 1.1 |
| 86 | 11.46 | 11.9 | 0.413 | 0.2028 | 1.0 |
| 87 | 11.59 | 11.8 | 0.387 | 0.2935 | 0.4 |
| 88 | 11.68 | 11.7 | 0.399 | 0.3031 | 0.4 |
| 89 | 11.83 | 11.7 | 0.481 | 0.3832 | 0.7 |
| 90 | 11.91 | 11.6 | 0.458 | 0.3117 | 0.7 |
| 91 | 12.06 | 11.5 | 0.514 | 0.2374 | 1.0 |
| 92 | 12.13 | 11.5 | 0.527 | 0.2634 | 0.7 |
| 93 | 12.48 | 11.3 | 0.538 | 0.3302 | 0.6 |
| 94 | 12.54 | 11.3 | 0.474 | 0.3612 | 0.5 |
| 95 | 12.88 | 11.1 | 0.878 | 0.4869 | 1.2 |
| 96 | 12.96 | 11.0 | 1.158 | 0.5531 | 1.8 |
| 97 | 20.73 | 6.7 | 3.602 | 0.4885 | 12.7 |
| 98 | 21.04 | 6.5 | 3.927 | 0.4767 | 15.0 |
| 99 | 21.34 | 6.4 | 4.079 | 0.4504 | 17.1 |
| 100 | 22.10 | 6.0 | 4.566 | 0.4138 | 32.0 |
| 101 | 23.59 | 5.3 | 1.600 | 0.3683 | 2.7 |
| 102 | 23.87 | 5.2 | 2.950 | 0.4045 | 18.2 |
| 103 | 24.66 | 4.9 | 1.578 | 0.5169 | 2.7 |
| 104 | 25.05 | 4.7 | 1.747 | 0.3352 | 3.4 |
| 105 | 26.16 | 4.3 | 1.076 | 0.1733 | 1.9 |
| 106 | 26.53 | 4.1 | 0.829 | 0.1676 | 1.0 |
| 107 | 26.80 | 4.0 | 0.556 | 0.1879 | 0.4 |
| 108 | 26.96 | 4.0 | 0.435 | 0.1839 | 0.3 |
| 109 | 27.99 | 3.6 | 2.530 | 0.2368 | 13.6 |
| 110 | 28.50 | 3.5 | 0.868 | 0.2477 | 0.7 |
| 111 | 28.65 | 3.4 | 0.292 | 0.2315 | 0.1 |
| 112 | 28.72 | 3.4 | 0.543 | 0.2352 | 0.4 |
| 113 | 29.66 | 3.1 | 1.671 | 0.2506 | 2.3 |
| 114 | 29.81 | 3.1 | 1.968 | 0.2694 | 3.1 |
| 115 | 30.43 | 2.9 | 0.337 | 0.1884 | 0.2 |
| 116 | 30.46 | 2.9 | 0.377 | 0.2459 | 0.2 |
| 117 | 30.50 | 2.9 | 0.148 | 0.2811 | 0.0 |
| 118 | 30.53 | 2.9 | 0.217 | 0.2721 | 0.0 |
| 119 | 30.73 | 2.8 | 0.691 | 0.2403 | 0.4 |
| 120 | 30.84 | 2.8 | 0.612 | 0.2648 | 0.3 |

The heat capacity comes to 1.46 MJ/(m³ K), and the last column to 0.580 W/(m K). The mean mode moves at 0.81 km/s and has a width of 0.21 THz, against a mean spacing between branches of 31.03/120 = 0.26 THz. Weighted by the particle conductivity, the median speed is 1.83 km/s, the median lifetime 1.1 ps and the median mean free path 2.2 nm.

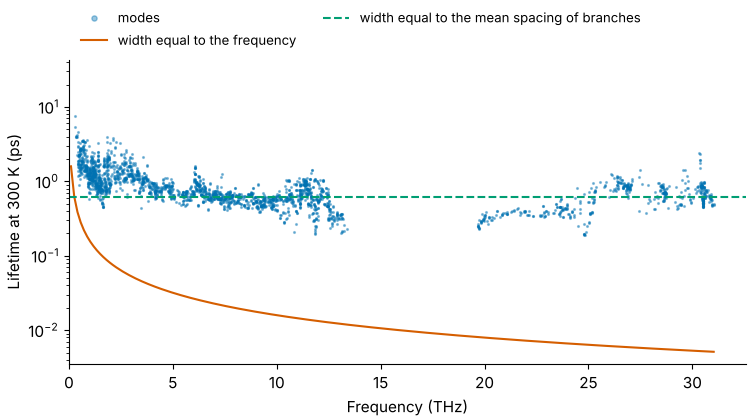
The lifetimes at 300 K of 2,500 modes of S227, picked at random from the mesh's distinct wave vectors. Modes below the dashed line overlap their neighbours, as do some above it where branches crowd. Below the solid line a mode would hardly oscillate, and none of those drawn lies there.

### The conductivity

Conductivities are in W/(m K). x, y and z are the Cartesian axes in which the conventional cell's unit vectors are a = (1.000, 0.000, 0.001), b = (0.000, 1.000, 0.000), c = (−0.105, 0.000, 0.994).

| T (K) | xx | yy | zz | yz | xz | xy | Mean as particles | Mean between branches | Mean in total | Width ÷ frequency, capped at 100%, mean by heat capacity |
| --- | --- | --- | --- | --- | --- | --- | --- | --- | --- | --- |
| 50 | 0.281 | 2.729 | 3.445 | 0.000 | −0.406 | 0.000 | 1.976 | 0.176 | 2.152 | 1.5% |
| 100 | 0.186 | 1.851 | 2.288 | 0.000 | −0.265 | 0.000 | 1.212 | 0.230 | 1.442 | 2.5% |
| 150 | 0.163 | 1.499 | 1.779 | 0.000 | −0.202 | 0.000 | 0.877 | 0.270 | 1.147 | 3.4% |
| 200 | 0.162 | 1.391 | 1.523 | 0.000 | −0.170 | 0.000 | 0.722 | 0.304 | 1.025 | 4.3% |
| 300 | 0.180 | 1.339 | 1.288 | 0.000 | −0.137 | 0.000 | 0.580 | 0.356 | 0.936 | 5.9% |
| 400 | 0.204 | 1.284 | 1.169 | 0.000 | −0.118 | 0.000 | 0.496 | 0.390 | 0.886 | 7.5% |
| 500 | 0.226 | 1.216 | 1.086 | 0.000 | −0.104 | 0.000 | 0.430 | 0.413 | 0.843 | 9.1% |
| 600 | 0.246 | 1.151 | 1.022 | 0.000 | −0.092 | 0.000 | 0.378 | 0.429 | 0.806 | 10.7% |
| 750 | 0.273 | 1.067 | 0.949 | 0.000 | −0.079 | 0.000 | 0.317 | 0.447 | 0.763 | 13.1% |
| 900 | 0.296 | 1.002 | 0.896 | 0.000 | −0.070 | 0.000 | 0.271 | 0.460 | 0.731 | 15.5% |

At 300 K the principal values are 0.164, 1.30 and 1.34, and the terms between branches give 38% of the mean. From 300 to 600 K the mean goes as T to the power −0.21, where particles with a classical heat capacity would give −1. The value at 50 K hangs on few modes, and is the least sure.

With the heat capacity C, the mean conductivity gives the diffusivity κ/C, which sets how fast a change of temperature spreads, and the effusivity √(κC), which sets how much heat a surface takes up.

| T (K) | κ (W/(m K)) | C (MJ/(m³ K)) | Diffusivity (mm²/s) | Effusivity (W √s/(m² K)) |
| --- | --- | --- | --- | --- |
| 100 | 1.44 | 0.873 | 1.65 | 1120 |
| 300 | 0.936 | 1.46 | 0.642 | 1170 |
| 600 | 0.806 | 1.72 | 0.470 | 1180 |

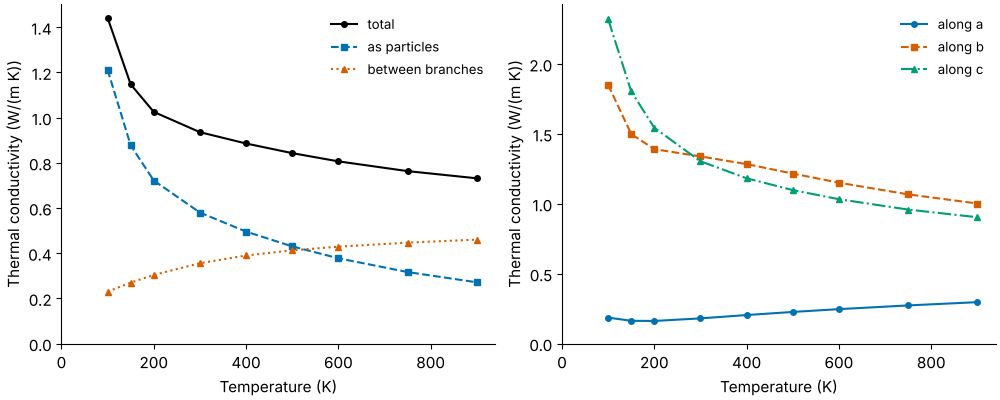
The lattice's thermal conductivity of S227, from the first run (on a mesh, with Lorentzian lines), as the mean over directions with its two parts (left), and in total along the conventional cell's axes (right).

### Which phonons carry it

| Frequency (THz) | Particle conductivity at 300 K (mW/(m K)) |
| --- | --- |
| 0.00 to 1.55 | 115.7 |
| 1.55 to 3.10 | 201.0 |
| 3.10 to 4.65 | 46.8 |
| 4.65 to 6.21 | 17.6 |
| 6.21 to 7.76 | 22.5 |
| 7.76 to 9.31 | 19.5 |
| 9.31 to 10.86 | 14.8 |
| 10.86 to 12.41 | 9.4 |
| 12.41 to 13.96 | 4.0 |
| 13.96 to 15.52 | 0.0 |
| 15.52 to 17.07 | 0.0 |
| 17.07 to 18.62 | 0.0 |
| 18.62 to 20.17 | 1.8 |
| 20.17 to 21.72 | 38.7 |
| 21.72 to 23.27 | 36.1 |
| 23.27 to 24.82 | 24.3 |
| 24.82 to 26.38 | 4.4 |
| 26.38 to 27.93 | 14.4 |
| 27.93 to 29.48 | 3.1 |
| 29.48 to 31.03 | 6.0 |

| Mean free path up to (nm) | Share of the particle conductivity |
| --- | --- |
| 0.24 | 0.7% |
| 0.48 | 4.8% |
| 0.96 | 18.3% |
| 1.9 | 42.2% |
| 3.9 | 71.2% |
| 7.7 | 91.5% |
| 15 | 98.9% |

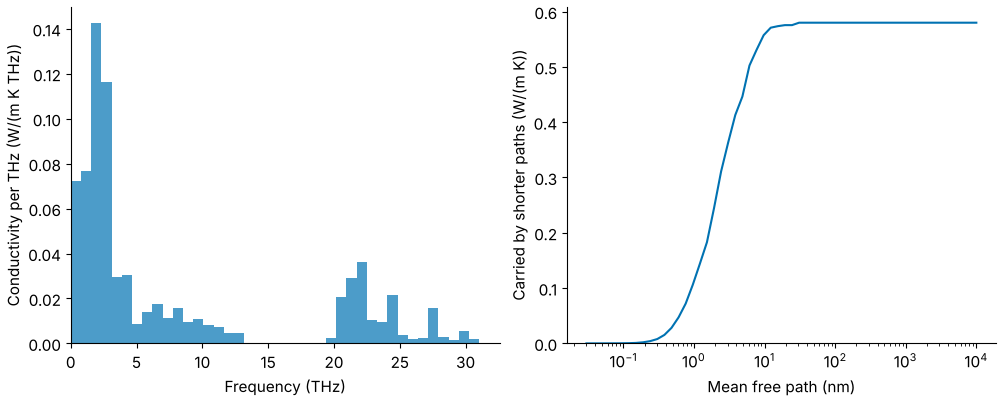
Which phonons of S227 carry the particle part of the conductivity at 300 K, by frequency (left) and accumulated over mean free path (right). Half of it comes from under 2.8 THz, and half from paths shorter than 2.2 nm.

Walls a distance L apart add a rate of about v/L to each mode. This is the mean conductivity with them, taking the terms between branches as unchanged, beside that of an isotopically pure crystal.

| T (K) | Large crystal | L = 10 nm | L = 30 nm | L = 100 nm | L = 1,000 nm | No isotopes |
| --- | --- | --- | --- | --- | --- | --- |
| 100 | 1.44 | 0.881 | 1.14 | 1.32 | 1.43 | 1.46 |
| 300 | 0.936 | 0.810 | 0.882 | 0.917 | 0.934 | 0.940 |
| 600 | 0.806 | 0.756 | 0.787 | 0.800 | 0.806 | 0.809 |

### Convergence

At 300 K, as means over directions in W/(m K):

| Run | Wave vectors | Range of the constants (Å) | As particles | Between branches | Total |
| --- | --- | --- | --- | --- | --- |
| Main | 126 | 5.81 | 0.580 | 0.356 | 0.936 |
| Coarser mesh | 50 | 5.81 | 0.537 | 0.326 | 0.863 |
| Coarser mesh and shorter range | 50 | 4.76 | 0.489 | 0.333 | 0.822 |

The potential was tested against r²SCAN+rVV10 in a cell of 40 atoms of S227, at rest and with every atom moved at random by about 0.06 Å along each axis, one way and then the opposite way. The part of the forces that changes sign is harmonic, and the part that keeps its sign is anharmonic.

| Part | DFT's rms force (eV/Å) | The potential's over DFT's, by least squares | Rms miss |
| --- | --- | --- | --- |
| Harmonic | 1.7534 | 1.00 | 3% |
| Anharmonic | 0.4041 | 0.99 | 4% |

The runs' differences give an error bar on the mean at 300 K. Where the finer mesh gives more, what a mesh misses is taken to go as its spacing. The particle part goes as the harmonic constants to the power 3.5, over the square of the cubic ones, and the coherence roughly as the root of the harmonic ones. Scaling each set to match DFT's forces gives the last two rows.

| Source | Arithmetic | Change (W/(m K)) |
| --- | --- | --- |
| Mesh, carried on to an endless one | (0.936 − 0.863)/(∛(126/50) − 1) | 0.202 |
| Range of the constants | 0.822 − 0.863 | −0.041 |
| The potential against DFT, in the particle part | 0.580 × (0.99²/1.00^3.5 − 1) | −0.012 |
| The potential against DFT, in the coherence | 0.356 × (1/√1.00 − 1) | 0.000 |

The root of the sum of their squares is 0.206 W/(m K).

A finite mesh misses the longest sound waves, and relaxation times treat collisions that keep the crystal momentum as if they resisted the flow. Both tend to make the value too low, and leaving out four-phonon scattering and defects makes it too high.

## The polymorph's values

At 300 K the mean is 0.94 ± 0.21 W/(m K). That bar is the mean's alone, and covers the mesh and the range of the third-order constants, and the potential's difference from DFT. It doesn't cover the harmonic supercell's size, four-phonon scattering, the shift of frequencies with temperature or defects, which may matter more.

At 300 K S227 conducts 0.180, 1.34 and 1.30 W/(m K) along its conventional axes a, b and c. Half of its particle part comes from mean free paths under 2.2 nm, and grains of 30 nm would bring the mean down to 0.882 W/(m K).

A screw axis or glide plane pairs bands on the zone's faces. Where the mesh has points there, their heat can be counted as coherence, so that share may be too high and the particle part too low. The total is hardly affected, but the figures for grains and free paths rest on the particle part. The formula for the coherence counts beating within one layer, chain or molecular unit as flow, even where no force joins that unit to the next. So it can overstate the conductivity across weak bonds, and with it the mean, which the bar doesn't cover. With the force constants interpolated between the supercell's own wave vectors, S227 has imaginary modes down to 0.35i THz, which are left out of any sum that meets them. At q = (1/2, 0, 0) in the conventional cell's reciprocal axes, interpolation gives 0.35i THz, and a supercell that holds that wave vector gives 0.21 THz. So that mode is an artefact of the interpolation. False softness tends to overstate the atoms' thermal motion, and makes other values that hang on the lowest modes less sure. In S227 46% of the rms force at 600 K isn't harmonic, so its values at that temperature and above are rough. For Xe in S227 54% of the rms force isn't harmonic at 300 K, so that element's motion is rough from there. No separate long-range electric term is added to the phonons, so the splitting of longitudinal from transverse optical modes is missing at Γ and rough near it. The values are for a perfect crystal, and assume that the phase survives at each temperature.




Further known sources of error: the mesh of k-points or wave vectors.